# Isotope shifts of the vibrations: Ce3Sc5Al8O24, polymorph F1

The nominal charges in Ce3Sc5Al8O24 are Ce +3, Sc +3, Al +3 and O -2.

The state of this polymorph that was run is S1.

The modes are from r²SCAN+rVV10 with a Hubbard U of 3.66 eV on Ce, in our DFT code. The log of the vibrations tells of the spins and the U.

Changing an isotope changes the masses and leaves the force constants alone, so the shifts show which atoms each line belongs to. The dynamical matrix was built again from the force constants that were calculated for the vibrations at Γ, with each of the elements below in turn given another mass, and modes were paired by the overlap of their eigenvectors. A star marks a pair whose squared overlap is under 0.7, where the new mass mixes neighbouring modes and the shift means little. The masses are physical constants.

| Element | Usual mass (amu) | Substituted mass (amu) |
| --- | --- | --- |
| O | 15.999 | 17.999 |

| cm⁻¹ | Symmetry | O's share (%), and shift with ¹⁸O (cm⁻¹) |
| --- | --- | --- |
| 77.6 | A | 14, -0.67 |
| 91.1 | A | 22, -1.29 |
| 96.4 | A | 12, -0.72 |
| 105.1 | A | 27, -1.81 |
| 111.1 | A | 35, -2.45 |
| 117.5 | A | 33, -2.22 |
| 119.9 | A | 27, -2.06 |
| 125.4 | A | 16, -1.08 |
| 136.1 | A | 9, -0.88 |
| 140.5 | A | 17, -1.65 |
| 145.1 | A | 35, -2.95 |
| 154.7 | A | 22, -2.16 |
| 159.2 | A | 31, -3.12 |
| 164.8 | A | 25, -2.03* |
| 166.2 | A | 39, -4.39* |
| 170.3 | A | 35, -3.51 |
| 178.9 | A | 53, -5.71 |
| 182.0 | A | 43, -4.60 |
| 194.7 | A | 42, -4.79 |
| 203.5 | A | 50, -6.04 |
| 204.6 | A | 52, -6.28 |
| 220.4 | A | 52, -6.85 |
| 223.9 | A | 64, -8.52 |
| 226.8 | A | 35, -4.97 |
| 235.2 | A | 54, -8.23 |
| 239.6 | A | 57, -7.70 |
| 243.2 | A | 54, -8.29 |
| 248.8 | A | 62, -8.87 |
| 254.0 | A | 55, -8.37 |
| 256.5 | A | 55, -8.25 |
| 268.3 | A | 48, -8.04 |
| 272.0 | A | 59, -9.02* |
| 273.6 | A | 68, -10.92* |
| 277.2 | A | 69, -11.20 |
| 285.1 | A | 62, -10.76 |
| 289.1 | A | 65, -11.48 |
| 290.0 | A | 60, -10.01 |
| 294.0 | A | 65, -11.39 |
| 294.3 | A | 63, -11.07 |
| 298.1 | A | 73, -12.84 |
| 300.6 | A | 75, -13.12 |
| 306.1 | A | 71, -12.77 |
| 309.3 | A | 68, -12.10 |
| 313.8 | A | 43, -7.71 |
| 318.2 | A | 52, -10.91* |
| 321.8 | A | 56, -8.76* |
| 326.4 | A | 79, -15.79* |
| 329.1 | A | 73, -13.67 |
| 333.7 | A | 81, -15.68* |
| 337.6 | A | 83, -15.47 |
| 342.5 | A | 52, -10.48 |
| 344.9 | A | 77, -15.65 |
| 349.0 | A | 75, -14.79* |
| 351.9 | A | 84, -16.65* |
| 357.5 | A | 72, -15.49 |
| 361.0 | A | 69, -14.72 |
| 366.0 | A | 71, -15.54 |
| 368.2 | A | 74, -14.64* |
| 370.7 | A | 82, -17.23* |
| 377.3 | A | 74, -15.63 |
| 382.7 | A | 86, -18.59 |
| 397.6 | A | 60, -15.76 |
| 400.3 | A | 55, -12.15 |
| 404.4 | A | 83, -19.21 |
| 410.0 | A | 84, -19.69 |
| 415.6 | A | 82, -19.90 |
| 418.8 | A | 70, -16.46 |
| 426.0 | A | 72, -16.43 |
| 426.4 | A | 84, -21.15 |
| 431.5 | A | 55, -14.42 |
| 436.6 | A | 65, -17.20 |
| 439.2 | A | 47, -13.23* |
| 452.3 | A | 72, -18.90 |
| 456.5 | A | 89, -20.94 |
| 472.1 | A | 68, -18.38 |
| 474.0 | A | 55, -14.76 |
| 485.5 | A | 51, -15.31* |
| 493.7 | A | 74, -21.08* |
| 497.5 | A | 70, -20.93* |
| 501.1 | A | 77, -21.76* |
| 509.7 | A | 73, -20.33 |
| 521.2 | A | 72, -23.45* |
| 524.0 | A | 75, -21.02* |
| 529.8 | A | 76, -21.80 |
| 535.2 | A | 64, -20.01 |
| 550.1 | A | 57, -17.45 |
| 563.9 | A | 44, -13.66 |
| 579.1 | A | 55, -19.13 |
| 584.1 | A | 54, -17.95 |
| 594.3 | A | 45, -15.80 |
| 608.6 | A | 62, -21.67 |
| 615.5 | A | 52, -17.82 |
| 634.6 | A | 54, -18.31 |
| 695.8 | A | 75, -30.12 |
| 709.5 | A | 81, -33.02 |
| 718.2 | A | 68, -27.33 |
| 723.1 | A | 69, -27.70 |
| 730.2 | A | 69, -27.94 |
| 742.1 | A | 65, -26.79 |
| 744.3 | A | 67, -28.53 |
| 752.5 | A | 67, -29.08* |
| 755.2 | A | 73, -30.24* |
| 762.6 | A | 76, -32.41 |
| 765.9 | A | 68, -29.53 |
| 773.8 | A | 72, -30.36 |
| 784.1 | A | 66, -28.71 |
| 791.6 | A | 71, -31.75 |
| 797.6 | A | 76, -34.65 |
| 798.8 | A | 75, -34.09 |
| 811.1 | A | 70, -31.59 |
| 816.0 | A | 74, -34.05 |
| 819.5 | A | 81, -36.37 |
| 822.3 | A | 80, -36.93 |
| 827.8 | A | 79, -35.80 |
| 845.2 | A | 71, -33.61 |
| 873.9 | A | 80, -39.18 |
| 883.7 | A | 77, -38.30 |

For a small change of mass, or a mode that the element dominates, and unless the mode mixes with a near one of its own symmetry, a shift is close to ω[√(1 − s(1 − m/m′)) − 1], where m and m′ are the two masses and s is the element's share of the kinetic energy. That is exact for a diatomic molecule, and for any mode to first order in the change of mass. For the mode at 874 cm⁻¹ (A) with ¹⁸O that is 873.9 × [√(1 − 0.798 × 0.1111) − 1] = -39.62 cm⁻¹, against -39.18 from the whole matrix. The shifts are harmonic, and leave out the change of volume and the disorder of a mixture of isotopes.

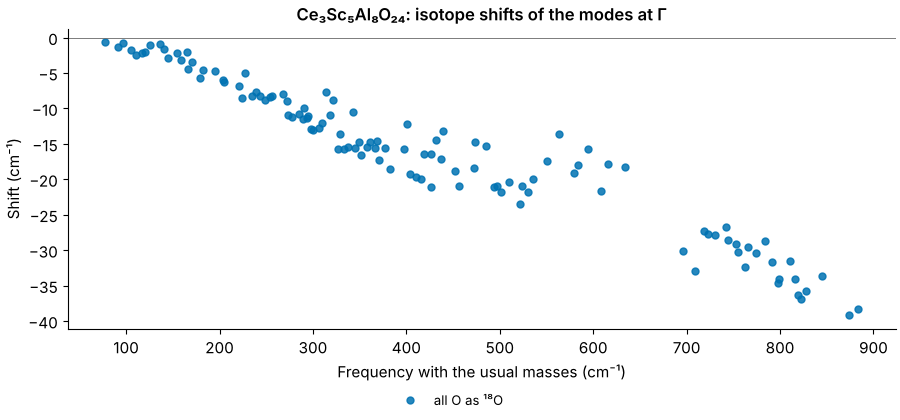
How far each real mode at Γ of polymorph F1 of Ce3Sc5Al8O24 moves when all atoms of one element are given another isotope's mass.
